# Absorption with the atoms in motion: Sc3Si2As3F32, polymorph S1

The nominal charges in Sc3Si2As3F32 are Sc +3, Si +4, As +5 and F -1.

## Absorption with the atoms in motion, of Sc3Si2As3F32 in polymorph S1

Structure: S1 (P1), 40 atoms

Displacing a supercell's atoms lets light drive transitions that the static crystal forbids, by momentum or by symmetry, and it shifts and smears the allowed ones. So the independent-particle spectrum of the main supercell of 120 atoms, from the calculation of the gap against temperature, is compared at rest and as displaced for 300 K. Each is VASP's, in r²SCAN+rVV10 at the held density, on a 2×2×2 mesh of 4 distinct wave vectors, with Gaussians of 0.1 eV. It is used up to 10.21 eV, within which the empty bands cover every transition. The density comes from one wave vector and the mesh need not have the crystal's symmetry, so directions that should be alike can differ a little.

### At rest

The least gap on the mesh is 6.2052 eV. VASP printed these diagonal components:

```
  frequency dependent IMAGINARY DIELECTRIC FUNCTION (independent particle, no local field effects) density-density
     E(ev)      X         Y         Z
    4.500000    0.000000    0.000000    0.000000
    4.600000    0.000000    0.000000    0.000000
    4.700000    0.000000    0.000000    0.000000
    4.800000    0.000000    0.000000    0.000000
    4.900000    0.000000    0.000000    0.000000
    5.000000    0.000000    0.000000    0.000000
    5.100000    0.000000    0.000000    0.000000
    5.200000    0.000000    0.000000    0.000000
    5.300000    0.000000    0.000000    0.000000
    5.400000    0.000000    0.000000    0.000000
    5.500000    0.000000    0.000000    0.000000
    5.600000    0.000000    0.000000    0.000000
    5.700000    0.000000    0.000000    0.000000
    5.800000    0.000000    0.000000    0.000000
    5.900000    0.000000    0.000000    0.000000
    6.000000    0.000002    0.000008    0.000005
    6.100000    0.000086    0.000302    0.000225
    6.200000    0.001249    0.002413    0.002234
    6.300000    0.006992    0.007048    0.009692
    6.400000    0.014813    0.013221    0.027470
    6.500000    0.025373    0.022760    0.056663
    6.600000    0.058474    0.042177    0.106238
    6.700000    0.096700    0.096066    0.157745
    6.800000    0.164261    0.216643    0.259452
    6.900000    0.286666    0.342124    0.403186
    7.000000    0.451113    0.439882    0.647576
    7.100000    0.737464    0.556030    0.962605
    7.200000    0.886529    0.698470    0.936965
    7.300000    0.981805    0.938650    0.988959
    7.400000    1.086039    1.201481    0.990562
    7.500000    1.166966    1.294143    0.966771
    7.600000    1.353318    1.375248    1.101996
    7.700000    1.424903    1.538744    1.117353
    7.800000    1.469566    1.697248    1.089305
    7.900000    1.511853    1.727405    1.136066
    8.000000    1.381571    1.520343    1.298642
    8.100000    1.238610    1.229636    1.195472
    8.200000    1.150243    1.062872    1.098591
    8.300000    1.101431    0.956473    1.029831
    8.400000    0.980232    0.878316    0.887497
    8.500000    0.934934    0.877214    0.872004
    8.600000    0.895631    0.834014    0.847549
    8.700000    0.773379    0.720967    0.686081
    8.800000    0.733125    0.675846    0.594928
    8.900000    0.749358    0.684663    0.564956
    9.000000    0.865227    0.771166    0.548606
    9.100000    1.005015    0.913408    0.592397
    9.200000    1.004287    0.960017    0.631926
    9.300000    0.950765    0.961614    0.682587
    9.400000    0.893965    0.950845    0.732294
    9.500000    0.836098    0.962034    0.804678
    9.600000    0.793964    0.975742    0.777167
    9.700000    0.837255    0.943286    0.746136
    9.800000    0.947551    0.909470    0.706408
    9.900000    0.970659    0.927596    0.710656
   10.000000    1.021078    0.907142    0.722290
   10.100000    0.967260    0.838759    0.714660
   10.200000    0.887125    0.891294    0.768595
```

### At 300 K, pattern 1, forward

The least gap on the mesh is 5.1085 eV. VASP printed these diagonal components:

```
  frequency dependent IMAGINARY DIELECTRIC FUNCTION (independent particle, no local field effects) density-density
     E(ev)      X         Y         Z
    4.500000    0.000000    0.000000    0.000000
    4.600000    0.000000    0.000000    0.000000
    4.700000    0.000000    0.000000    0.000000
    4.800000    0.000000    0.000000    0.000000
    4.900000    0.000010    0.000003    0.000002
    5.000000    0.000267    0.000097    0.000070
    5.100000    0.001290    0.000559    0.000462
    5.200000    0.001941    0.001423    0.002112
    5.300000    0.002209    0.002291    0.004490
    5.400000    0.003903    0.001912    0.004039
    5.500000    0.013634    0.005645    0.008086
    5.600000    0.030500    0.032066    0.031958
    5.700000    0.040666    0.068017    0.063706
    5.800000    0.040652    0.056570    0.054961
    5.900000    0.086245    0.076241    0.061372
    6.000000    0.149908    0.171634    0.101605
    6.100000    0.177523    0.268387    0.153060
    6.200000    0.218855    0.276111    0.244084
    6.300000    0.321935    0.331451    0.336954
    6.400000    0.350140    0.390945    0.353977
    6.500000    0.330605    0.409915    0.470651
    6.600000    0.378407    0.505698    0.632421
    6.700000    0.504273    0.517226    0.705948
    6.800000    0.724531    0.578423    0.729930
    6.900000    0.996300    0.673128    0.816645
    7.000000    1.172221    0.732555    0.960540
    7.100000    1.139165    0.797376    0.920037
    7.200000    1.070858    0.885603    0.730006
    7.300000    1.012618    0.953845    0.649221
    7.400000    0.968528    0.956794    0.637434
    7.500000    0.995713    1.011428    0.644035
    7.600000    0.996891    1.074982    0.629405
    7.700000    0.924211    1.046539    0.658832
    7.800000    0.857836    0.980826    0.742394
    7.900000    0.865702    0.952893    0.816910
    8.000000    0.857491    0.940329    0.819188
    8.100000    0.860862    0.953787    0.779571
    8.200000    0.879802    0.962471    0.776516
    8.300000    0.895531    0.900257    0.811672
    8.400000    0.883691    0.818675    0.795023
    8.500000    0.842479    0.774107    0.759013
    8.600000    0.811528    0.785324    0.758367
    8.700000    0.854141    0.800625    0.755226
    8.800000    0.922026    0.812214    0.748147
    8.900000    0.952388    0.823170    0.760585
    9.000000    0.934345    0.862858    0.733651
    9.100000    0.908967    0.938724    0.707696
    9.200000    0.910877    0.964234    0.731259
    9.300000    0.907509    0.940778    0.741356
    9.400000    0.875867    0.915189    0.758989
    9.500000    0.880853    0.875315    0.799676
    9.600000    0.933716    0.901517    0.786215
    9.700000    0.978563    0.957975    0.749987
    9.800000    1.088281    1.002851    0.748209
    9.900000    1.273872    1.047845    0.773691
   10.000000    1.538849    1.145870    0.882095
   10.100000    1.647065    1.340289    1.144901
   10.200000    1.415021    1.415443    1.200417
```

### At 300 K, pattern 1, reversed

The least gap on the mesh is 5.0203 eV. VASP printed these diagonal components:

```
  frequency dependent IMAGINARY DIELECTRIC FUNCTION (independent particle, no local field effects) density-density
     E(ev)      X         Y         Z
    4.500000    0.000000    0.000000    0.000000
    4.600000    0.000000    0.000000    0.000000
    4.700000    0.000000    0.000000    0.000000
    4.800000    0.000003    0.000001    0.000003
    4.900000    0.000099    0.000033    0.000103
    5.000000    0.000567    0.000470    0.000977
    5.100000    0.001532    0.002213    0.003498
    5.200000    0.002540    0.003830    0.005239
    5.300000    0.004190    0.004699    0.007416
    5.400000    0.013527    0.009242    0.012874
    5.500000    0.025955    0.024375    0.026004
    5.600000    0.041299    0.031202    0.040418
    5.700000    0.057589    0.042087    0.048676
    5.800000    0.058879    0.065927    0.063221
    5.900000    0.081308    0.116829    0.107570
    6.000000    0.102643    0.181215    0.183052
    6.100000    0.137389    0.219063    0.240207
    6.200000    0.174523    0.259005    0.282833
    6.300000    0.222117    0.259180    0.330901
    6.400000    0.276535    0.314304    0.366937
    6.500000    0.285502    0.390293    0.358954
    6.600000    0.349022    0.431866    0.384900
    6.700000    0.506306    0.515809    0.558800
    6.800000    0.632691    0.627351    0.714725
    6.900000    0.733183    0.658399    0.699975
    7.000000    0.836379    0.721096    0.689925
    7.100000    0.832980    0.855376    0.744191
    7.200000    0.792683    0.955181    0.851026
    7.300000    0.833672    0.982074    0.939200
    7.400000    0.963729    0.998743    0.962075
    7.500000    1.052278    1.051563    1.008864
    7.600000    1.107209    1.097373    1.082185
    7.700000    1.105716    1.102102    1.097129
    7.800000    1.133067    1.152062    1.008336
    7.900000    1.160489    1.233073    1.006536
    8.000000    1.175996    1.220547    1.028184
    8.100000    1.158569    1.154607    0.968204
    8.200000    1.119228    1.140324    0.894642
    8.300000    1.126644    1.097492    0.864598
    8.400000    1.117261    1.063852    0.867940
    8.500000    1.098144    1.058876    0.913923
    8.600000    1.048443    1.048781    0.929598
    8.700000    0.985622    0.992685    0.914257
    8.800000    0.961831    0.981503    0.859061
    8.900000    0.999055    0.984404    0.808810
    9.000000    1.014175    0.972966    0.836868
    9.100000    1.005217    0.960146    0.845550
    9.200000    1.007065    0.950297    0.793489
    9.300000    1.005574    0.982694    0.782738
    9.400000    1.001226    1.001038    0.769438
    9.500000    0.971945    1.010379    0.786998
    9.600000    0.919437    0.999187    0.856857
    9.700000    0.882933    1.011719    0.859843
    9.800000    0.882045    0.977531    0.850726
    9.900000    1.064738    1.037453    0.871682
   10.000000    1.308845    1.040038    0.813363
   10.100000    1.434643    1.032432    0.827595
   10.200000    1.484657    1.143724    0.987121
```

### At 300 K, pattern 2, forward

The least gap on the mesh is 4.8254 eV. VASP printed these diagonal components:

```
  frequency dependent IMAGINARY DIELECTRIC FUNCTION (independent particle, no local field effects) density-density
     E(ev)      X         Y         Z
    4.500000    0.000000    0.000000    0.000000
    4.600000    0.000001    0.000002    0.000000
    4.700000    0.000037    0.000061    0.000004
    4.800000    0.000178    0.000290    0.000020
    4.900000    0.000505    0.000504    0.000148
    5.000000    0.006330    0.005914    0.004335
    5.100000    0.021446    0.021528    0.028079
    5.200000    0.019714    0.028391    0.032991
    5.300000    0.014615    0.032847    0.015570
    5.400000    0.024196    0.023350    0.014751
    5.500000    0.032043    0.019370    0.018600
    5.600000    0.049974    0.042853    0.031486
    5.700000    0.090686    0.092684    0.060613
    5.800000    0.185581    0.126512    0.125394
    5.900000    0.214190    0.131794    0.144947
    6.000000    0.186417    0.126848    0.118167
    6.100000    0.175182    0.131214    0.245745
    6.200000    0.186383    0.149923    0.412466
    6.300000    0.239201    0.218710    0.330354
    6.400000    0.301290    0.311322    0.304437
    6.500000    0.372057    0.365227    0.388543
    6.600000    0.434178    0.369840    0.482720
    6.700000    0.406434    0.384229    0.516945
    6.800000    0.437367    0.490060    0.561586
    6.900000    0.594086    0.684158    0.647571
    7.000000    0.689271    0.845512    0.691569
    7.100000    0.759992    0.888006    0.632409
    7.200000    0.906852    0.920795    0.640274
    7.300000    0.930978    0.995005    0.747923
    7.400000    0.910505    1.048867    0.842541
    7.500000    0.969771    1.103140    0.870079
    7.600000    1.063522    1.174324    0.858784
    7.700000    1.102016    1.183104    0.923417
    7.800000    1.119920    1.186358    0.934924
    7.900000    1.116995    1.191397    0.925073
    8.000000    1.086427    1.132403    0.918967
    8.100000    1.089793    1.045626    0.912874
    8.200000    1.064196    0.991291    0.905660
    8.300000    1.010117    0.951067    0.888227
    8.400000    0.957910    0.901329    0.836090
    8.500000    0.921217    0.868150    0.757914
    8.600000    0.949928    0.874783    0.712194
    8.700000    0.912748    0.892290    0.721159
    8.800000    0.853627    0.925331    0.709619
    8.900000    0.897558    0.941304    0.674677
    9.000000    1.011481    0.948095    0.689587
    9.100000    1.001163    0.940043    0.740262
    9.200000    0.967061    0.961865    0.756684
    9.300000    0.934609    0.982269    0.786009
    9.400000    0.917738    0.981912    0.830876
    9.500000    0.871584    0.970160    0.799842
    9.600000    0.874221    0.963356    0.730406
    9.700000    0.990627    0.985582    0.808534
    9.800000    1.187379    1.061783    1.051276
    9.900000    1.183621    1.024274    1.293521
   10.000000    1.148837    1.164456    1.280516
   10.100000    1.108456    1.998996    0.993341
   10.200000    1.073673    1.897813    1.023033
```

### At 300 K, pattern 2, reversed

The least gap on the mesh is 4.7260 eV. VASP printed these diagonal components:

```
  frequency dependent IMAGINARY DIELECTRIC FUNCTION (independent particle, no local field effects) density-density
     E(ev)      X         Y         Z
    4.500000    0.000000    0.000001    0.000000
    4.600000    0.000014    0.000020    0.000016
    4.700000    0.000091    0.000099    0.000103
    4.800000    0.000354    0.000151    0.000685
    4.900000    0.001574    0.000467    0.004031
    5.000000    0.005044    0.003115    0.012395
    5.100000    0.016978    0.015723    0.026713
    5.200000    0.021779    0.023127    0.027162
    5.300000    0.019582    0.037554    0.025065
    5.400000    0.051394    0.079315    0.035564
    5.500000    0.086800    0.066048    0.042082
    5.600000    0.082735    0.050037    0.052946
    5.700000    0.055099    0.074963    0.068146
    5.800000    0.070271    0.107058    0.092059
    5.900000    0.100730    0.153960    0.093808
    6.000000    0.122321    0.170118    0.129598
    6.100000    0.163723    0.197222    0.195811
    6.200000    0.277848    0.249679    0.248670
    6.300000    0.378094    0.330844    0.341971
    6.400000    0.404477    0.421559    0.460577
    6.500000    0.432827    0.441402    0.471914
    6.600000    0.379250    0.382120    0.421120
    6.700000    0.349383    0.408186    0.433126
    6.800000    0.398919    0.518121    0.498685
    6.900000    0.515091    0.521587    0.591112
    7.000000    0.631169    0.533881    0.707478
    7.100000    0.694814    0.645272    0.827749
    7.200000    0.779040    0.796832    0.861769
    7.300000    0.953472    0.879792    0.933058
    7.400000    1.094371    0.949742    1.006677
    7.500000    1.137880    1.045906    1.015317
    7.600000    1.233787    1.052406    0.929575
    7.700000    1.316301    1.001335    0.891975
    7.800000    1.327491    1.088347    0.972469
    7.900000    1.243140    1.239476    1.058285
    8.000000    1.114000    1.240505    0.993760
    8.100000    1.052394    1.120829    0.978956
    8.200000    0.980506    1.020953    0.938808
    8.300000    0.936244    0.953278    0.879825
    8.400000    0.914476    0.917990    0.864225
    8.500000    0.900343    0.938977    0.856118
    8.600000    0.889204    1.029000    0.822322
    8.700000    0.889236    1.012891    0.767274
    8.800000    0.894747    0.925914    0.735069
    8.900000    0.914203    0.906916    0.716569
    9.000000    0.899855    0.944887    0.726475
    9.100000    0.895393    0.938917    0.753869
    9.200000    0.957864    0.905634    0.760419
    9.300000    0.986569    0.886252    0.721496
    9.400000    0.989409    0.908018    0.728887
    9.500000    0.981767    0.947417    0.775928
    9.600000    0.911714    0.951016    0.803070
    9.700000    0.929286    0.989897    0.845380
    9.800000    0.979704    1.044803    0.978351
    9.900000    0.966782    1.564755    1.072027
   10.000000    1.139895    1.971207    1.039808
   10.100000    1.569983    1.400844    1.220141
   10.200000    1.507026    0.976706    1.297682
```

### The onset and the weight

VASP's data file has the same curves more finely. Averaged over the three directions, over steps of 0.02 eV, and over each pair of arrangements, they are:

```
E (eV), at rest, pattern 1, pattern 2
4.70 0.0000 0.0000 0.0001
4.72 0.0000 0.0000 0.0001
4.74 0.0000 0.0000 0.0001
4.76 0.0000 0.0000 0.0002
4.78 0.0000 0.0000 0.0002
4.80 0.0000 0.0000 0.0003
4.82 0.0000 0.0000 0.0004
4.84 0.0000 0.0000 0.0005
4.86 0.0000 0.0000 0.0007
4.88 0.0000 0.0000 0.0009
4.90 0.0000 0.0000 0.0012
4.92 0.0000 0.0001 0.0016
4.94 0.0000 0.0001 0.0022
4.96 0.0000 0.0002 0.0031
4.98 0.0000 0.0003 0.0044
5.00 0.0000 0.0004 0.0062
5.02 0.0000 0.0006 0.0086
5.04 0.0000 0.0008 0.0116
5.06 0.0000 0.0010 0.0150
5.08 0.0000 0.0013 0.0185
5.10 0.0000 0.0016 0.0217
5.12 0.0000 0.0019 0.0243
5.14 0.0000 0.0021 0.0260
5.16 0.0000 0.0023 0.0266
5.18 0.0000 0.0026 0.0264
5.20 0.0000 0.0028 0.0255
5.22 0.0000 0.0031 0.0244
5.24 0.0000 0.0034 0.0234
5.26 0.0000 0.0037 0.0229
5.28 0.0000 0.0039 0.0231
5.30 0.0000 0.0042 0.0243
5.32 0.0000 0.0045 0.0263
5.34 0.0000 0.0049 0.0290
5.36 0.0000 0.0056 0.0321
5.38 0.0000 0.0064 0.0353
5.40 0.0000 0.0076 0.0381
5.42 0.0000 0.0091 0.0402
5.44 0.0000 0.0108 0.0417
5.46 0.0000 0.0128 0.0427
5.48 0.0000 0.0150 0.0434
5.50 0.0000 0.0173 0.0442
5.52 0.0000 0.0199 0.0452
5.54 0.0000 0.0228 0.0464
5.56 0.0000 0.0262 0.0479
5.58 0.0000 0.0301 0.0497
5.60 0.0000 0.0346 0.0517
5.62 0.0000 0.0394 0.0542
5.64 0.0000 0.0441 0.0574
5.66 0.0000 0.0482 0.0616
5.68 0.0000 0.0514 0.0671
5.70 0.0000 0.0534 0.0738
5.72 0.0000 0.0543 0.0815
5.74 0.0000 0.0545 0.0901
5.76 0.0000 0.0545 0.0993
5.78 0.0000 0.0551 0.1087
5.80 0.0000 0.0568 0.1178
5.82 0.0000 0.0599 0.1260
5.84 0.0000 0.0647 0.1326
5.86 0.0000 0.0710 0.1372
5.88 0.0000 0.0790 0.1395
5.90 0.0000 0.0883 0.1398
5.92 0.0000 0.0990 0.1390
5.94 0.0000 0.1107 0.1380
5.96 0.0000 0.1232 0.1378
5.98 0.0000 0.1358 0.1392
6.00 0.0000 0.1483 0.1424
6.02 0.0000 0.1601 0.1474
6.04 0.0000 0.1711 0.1542
6.06 0.0001 0.1811 0.1628
6.08 0.0001 0.1905 0.1730
6.10 0.0002 0.1993 0.1849
6.12 0.0004 0.2077 0.1982
6.14 0.0006 0.2161 0.2124
6.16 0.0009 0.2245 0.2269
6.18 0.0014 0.2333 0.2410
6.20 0.0020 0.2426 0.2541
6.22 0.0028 0.2528 0.2661
6.24 0.0037 0.2640 0.2769
6.26 0.0049 0.2759 0.2870
6.28 0.0063 0.2883 0.2967
6.30 0.0079 0.3004 0.3066
6.32 0.0097 0.3116 0.3170
6.34 0.0117 0.3214 0.3284
6.36 0.0138 0.3296 0.3407
6.38 0.0161 0.3364 0.3539
6.40 0.0185 0.3421 0.3672
6.42 0.0211 0.3473 0.3801
6.44 0.0239 0.3525 0.3915
6.46 0.0271 0.3585 0.4008
6.48 0.0307 0.3656 0.4076
6.50 0.0350 0.3745 0.4118
6.52 0.0401 0.3852 0.4140
6.54 0.0461 0.3979 0.4145
6.56 0.0530 0.4126 0.4140
6.58 0.0607 0.4291 0.4129
6.60 0.0690 0.4471 0.4115
6.62 0.0777 0.4664 0.4103
6.64 0.0867 0.4867 0.4097
6.66 0.0960 0.5076 0.4101
6.68 0.1059 0.5292 0.4121
6.70 0.1170 0.5514 0.4166
6.72 0.1300 0.5744 0.4239
6.74 0.1459 0.5979 0.4345
6.76 0.1652 0.6217 0.4484
6.78 0.1879 0.6452 0.4651
6.80 0.2136 0.6678 0.4842
6.82 0.2409 0.6891 0.5050
6.84 0.2686 0.7088 0.5267
6.86 0.2952 0.7273 0.5487
6.88 0.3202 0.7451 0.5707
6.90 0.3440 0.7630 0.5922
6.92 0.3684 0.7812 0.6130
6.94 0.3957 0.8000 0.6327
6.96 0.4282 0.8187 0.6512
6.98 0.4673 0.8363 0.6680
7.00 0.5132 0.8519 0.6830
7.02 0.5641 0.8644 0.6963
7.04 0.6169 0.8733 0.7082
7.06 0.6679 0.8786 0.7192
7.08 0.7136 0.8810 0.7300
7.10 0.7515 0.8815 0.7414
7.12 0.7807 0.8809 0.7540
7.14 0.8018 0.8802 0.7680
7.16 0.8169 0.8799 0.7834
7.18 0.8288 0.8801 0.8001
7.20 0.8409 0.8810 0.8176
7.22 0.8561 0.8826 0.8358
7.24 0.8766 0.8850 0.8541
7.26 0.9031 0.8881 0.8723
7.28 0.9350 0.8915 0.8899
7.30 0.9698 0.8951 0.9067
7.32 1.0044 0.8985 0.9224
7.34 1.0357 0.9018 0.9370
7.36 1.0612 0.9053 0.9507
7.38 1.0800 0.9094 0.9634
7.40 1.0924 0.9146 0.9754
7.42 1.1006 0.9214 0.9867
7.44 1.1072 0.9298 0.9973
7.46 1.1150 0.9395 1.0071
7.48 1.1265 0.9500 1.0158
7.50 1.1430 0.9606 1.0236
7.52 1.1647 0.9708 1.0305
7.54 1.1908 0.9800 1.0367
7.56 1.2197 0.9877 1.0422
7.58 1.2490 0.9938 1.0474
7.60 1.2766 0.9979 1.0520
7.62 1.3010 0.9999 1.0562
7.64 1.3211 0.9998 1.0598
7.66 1.3371 0.9977 1.0631
7.68 1.3497 0.9939 1.0663
7.70 1.3603 0.9891 1.0697
7.72 1.3702 0.9841 1.0741
7.74 1.3806 0.9800 1.0798
7.76 1.3922 0.9775 1.0870
7.78 1.4051 0.9772 1.0955
7.80 1.4187 0.9792 1.1049
7.82 1.4321 0.9832 1.1142
7.84 1.4438 0.9887 1.1222
7.86 1.4526 0.9948 1.1278
7.88 1.4575 1.0008 1.1302
7.90 1.4582 1.0058 1.1288
7.92 1.4548 1.0095 1.1238
7.94 1.4477 1.0115 1.1155
7.96 1.4367 1.0117 1.1050
7.98 1.4210 1.0101 1.0931
8.00 1.3998 1.0069 1.0811
8.02 1.3722 1.0023 1.0697
8.04 1.3386 0.9967 1.0594
8.06 1.3004 0.9907 1.0503
8.08 1.2603 0.9847 1.0418
8.10 1.2215 0.9793 1.0334
8.12 1.1867 0.9747 1.0245
8.14 1.1576 0.9708 1.0149
8.16 1.1348 0.9676 1.0047
8.18 1.1175 0.9648 0.9941
8.20 1.1040 0.9622 0.9836
8.22 1.0924 0.9596 0.9734
8.24 1.0806 0.9571 0.9635
8.26 1.0667 0.9546 0.9541
8.28 1.0496 0.9521 0.9451
8.30 1.0291 0.9493 0.9365
8.32 1.0056 0.9460 0.9282
8.34 0.9807 0.9417 0.9203
8.36 0.9561 0.9365 0.9128
8.38 0.9339 0.9305 0.9056
8.40 0.9157 0.9244 0.8987
8.42 0.9023 0.9189 0.8921
8.44 0.8943 0.9144 0.8859
8.46 0.8912 0.9112 0.8805
8.48 0.8919 0.9092 0.8764
8.50 0.8947 0.9078 0.8739
8.52 0.8970 0.9064 0.8732
8.54 0.8964 0.9046 0.8740
8.56 0.8904 0.9024 0.8759
8.58 0.8779 0.8998 0.8780
8.60 0.8587 0.8970 0.8795
8.62 0.8342 0.8941 0.8797
8.64 0.8064 0.8913 0.8783
8.66 0.7779 0.8886 0.8753
8.68 0.7509 0.8861 0.8710
8.70 0.7271 0.8838 0.8659
8.72 0.7073 0.8819 0.8604
8.74 0.6919 0.8807 0.8548
8.76 0.6806 0.8801 0.8495
8.78 0.6729 0.8802 0.8448
8.80 0.6681 0.8808 0.8408
8.82 0.6653 0.8820 0.8378
8.84 0.6639 0.8834 0.8361
8.86 0.6634 0.8849 0.8361
8.88 0.6641 0.8865 0.8381
8.90 0.6665 0.8881 0.8420
8.92 0.6715 0.8895 0.8475
8.94 0.6800 0.8907 0.8540
8.96 0.6923 0.8915 0.8604
8.98 0.7087 0.8921 0.8659
9.00 0.7285 0.8925 0.8700
9.02 0.7508 0.8927 0.8726
9.04 0.7743 0.8930 0.8741
9.06 0.7974 0.8934 0.8752
9.08 0.8187 0.8939 0.8765
9.10 0.8367 0.8944 0.8783
9.12 0.8504 0.8947 0.8805
9.14 0.8596 0.8947 0.8826
9.16 0.8644 0.8943 0.8842
9.18 0.8659 0.8936 0.8850
9.20 0.8654 0.8929 0.8849
9.22 0.8642 0.8924 0.8841
9.24 0.8635 0.8923 0.8832
9.26 0.8636 0.8926 0.8825
9.28 0.8643 0.8931 0.8824
9.30 0.8649 0.8934 0.8829
9.32 0.8648 0.8932 0.8841
9.34 0.8636 0.8923 0.8858
9.36 0.8618 0.8908 0.8880
9.38 0.8600 0.8889 0.8904
9.40 0.8591 0.8870 0.8928
9.42 0.8597 0.8855 0.8948
9.44 0.8616 0.8846 0.8960
9.46 0.8642 0.8847 0.8959
9.48 0.8664 0.8857 0.8942
9.50 0.8675 0.8876 0.8910
9.52 0.8667 0.8899 0.8867
9.54 0.8640 0.8926 0.8818
9.56 0.8597 0.8951 0.8772
9.58 0.8544 0.8975 0.8738
9.60 0.8490 0.8995 0.8725
9.62 0.8444 0.9013 0.8744
9.64 0.8413 0.9029 0.8802
9.66 0.8399 0.9044 0.8905
9.68 0.8404 0.9057 0.9056
9.70 0.8423 0.9068 0.9251
9.72 0.8451 0.9079 0.9484
9.74 0.8482 0.9094 0.9741
9.76 0.8510 0.9122 1.0006
9.78 0.8531 0.9172 1.0263
9.80 0.8544 0.9252 1.0505
9.82 0.8554 0.9367 1.0734
9.84 0.8566 0.9518 1.0968
9.86 0.8591 0.9699 1.1225
9.88 0.8635 0.9901 1.1519
9.90 0.8697 1.0116 1.1842
9.92 0.8769 1.0333 1.2167
9.94 0.8835 1.0550 1.2456
9.96 0.8876 1.0766 1.2675
9.98 0.8876 1.0986 1.2817
10.00 0.8833 1.1216 1.2907
10.02 0.8752 1.1455 1.2992
10.04 0.8651 1.1702 1.3120
10.06 0.8550 1.1946 1.3316
10.08 0.8464 1.2175 1.3566
10.10 0.8404 1.2376 1.3815
10.12 0.8373 1.2535 1.3986
10.14 0.8368 1.2647 1.4006
10.16 0.8388 1.2713 1.3831
10.18 0.8429 1.2740 1.3465
```

Each is summed from zero, a row standing for 0.01 eV on either side, and the table gives the photon energy by which the area reaches each value. Areas are used since the mesh leaves spikes in the curve itself.

| Area under ε₂ from zero (eV) | Reached at rest by (eV) | At 300 K, pattern 1 (eV) | At 300 K, pattern 2 (eV) | Shift (meV) |
| --- | --- | --- | --- | --- |
| 0.01 | 6.608 | 5.710 | 5.407 | −1049 ± 151 |
| 0.03 | 6.777 | 5.974 | 5.761 | −910 ± 107 |
| 0.1 | 6.991 | 6.299 | 6.202 | −740 ± 49 |
| 0.3 | 7.259 | 6.770 | 6.740 | −504 ± 15 |
| 1 | 7.838 | 7.581 | 7.620 | −237 ± 19 |
| 3 | 10.000 | 9.740 | 9.754 | −253 ± 7 |

The area in each window, in eV, shows how the motion changes the absorption there.

| Window (eV) | At rest | At 300 K |
| --- | --- | --- |
| 4.5 to 5.0 | 0.0000 | 0.0002 ± 0.0002 |
| 5.0 to 5.5 | 0.0000 | 0.0080 ± 0.0056 |
| 5.5 to 6.0 | 0.0000 | 0.0393 ± 0.0082 |
| 6.0 to 6.5 | 0.0044 | 0.1369 ± 0.0022 |
| 6.5 to 7.0 | 0.0999 | 0.2744 ± 0.0297 |
| 7.0 to 7.5 | 0.4495 | 0.4389 ± 0.0091 |
| 7.5 to 8.0 | 0.6803 | 0.5189 ± 0.0227 |
| 8.0 to 8.5 | 0.5406 | 0.4798 ± 0.0027 |
| 8.5 to 9.0 | 0.3725 | 0.4374 ± 0.0076 |
| 9.0 to 9.5 | 0.4233 | 0.4440 ± 0.0017 |
| 9.5 to 10.0 | 0.4294 | 0.4929 ± 0.0190 |

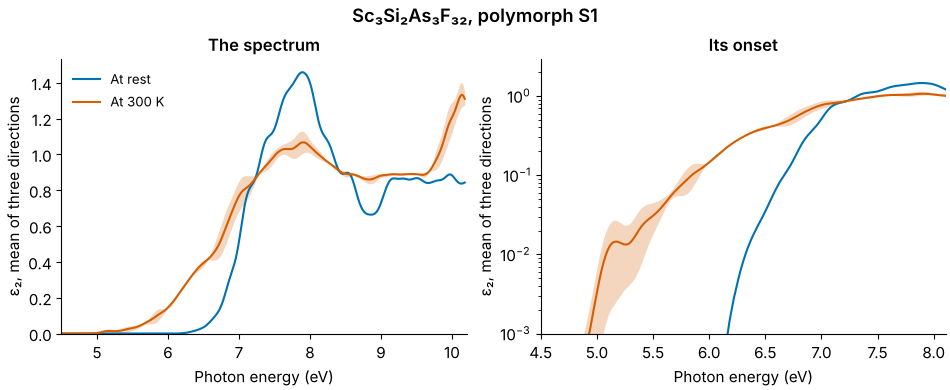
The imaginary part of the permittivity in a supercell of 120 atoms, at rest and displaced as at 300 K, on a linear and a logarithmic scale. The shading spans the two pairs of arrangements. Both curves have the same Gaussian smearing of 0.1 eV.

### Limits

The mesh's least gap at rest is 6.21 eV, against 6.16 eV at the wave vectors where the gap's shift is followed. A mesh this coarse can leave false peaks in either curve, and no finer one was tried.

The smallest areas can follow the smearing's tail and each arrangement's outermost levels, whose least gaps on the mesh are 5.11, 5.02, 4.83 and 4.73 eV. Those depend on the supercell's size, so these shifts aren't the gap's.

Electrons and holes don't interact, the gap is that of r²SCAN+rVV10, and spin–orbit coupling, thermal expansion and polar waves longer than the supercell are left out.

The bars are half the difference between two pairs of arrangements, and at least one in the last digit. They cover sampling alone, and two pairs can agree by chance.

The displacements are those of PET-MAD's harmonic phonons, and DFT's restoring work on them is 1.28 times the harmonic one.

### Wall time and hardware

VASP, r²SCAN+rVV10, self-consistent density and optical spectrum of a supercell of 120 atoms: 62 min of wall time in one run, on 60 virtual x86-64 CPUs of shared hosts, with one rank on each or on every other one
VASP, r²SCAN+rVV10, self-consistent density and optical spectrum of a supercell of 120 atoms: a median of 40.5 min of wall time each (39 to 42 over 4 runs, to the nearest minute), on 16 virtual x86-64 CPUs of shared hosts
